# Bound pairs of defects: Mg5Sb4S2O9, polymorph S1

The nominal charges in Mg5Sb4S2O9 are Mg +2, Sb +3, S -2 and O -2.

Defects of opposite charge attract, and two antisites that undo each other can sit side by side. So the cheapest neutral exchanges or pairs of vacancies were put in one cell and relaxed, the first on its chosen site and the second on the nearest site of its kind. A vacancy near its own interstitial wasn't tried. Such a pair may heal, but where it doesn't it can be much cheaper than the two apart. Such a cell is neutral, but its dipole still meets its images. That is taken away as for two point charges, of the size that the two have when apart, in the static permittivity, and half of it joins the error bar, taken at their nominal charges if those are larger.

The supercell of 80 atoms, the settings of VASP's r²SCAN+rVV10, the formation energy and the crystal's chemical potentials are those of the native point defects. There the perfect cell's energy was −920.6394 eV, and HSE06's band edges gave E_v = 2.864 eV and a gap of 3.34 eV.

## The O-on-S antisite with the S-on-O antisite

The two sites are 3.15 Å apart in the perfect crystal. VASP printed this energy after each step of the relaxation, in eV, and then these last iterations.

```
   1 F= -.91128168E+03 E0= -.91128168E+03  d E =-.223411E-22
   1 F= -.91464974E+03 E0= -.91464974E+03  d E =-.914650E+03
   2 F= -.91641395E+03 E0= -.91641395E+03  d E =-.916414E+03
   3 F= -.91740162E+03 E0= -.91740162E+03  d E =-.917402E+03
   4 F= -.91818621E+03 E0= -.91818621E+03  d E =-.918186E+03
   5 F= -.91862092E+03 E0= -.91862092E+03  d E =-.918621E+03
   6 F= -.91864082E+03 E0= -.91864082E+03  d E =-.918641E+03
   7 F= -.91876732E+03 E0= -.91876732E+03  d E =-.918767E+03
   8 F= -.91880908E+03 E0= -.91880908E+03  d E =-.918809E+03
   9 F= -.91886923E+03 E0= -.91886923E+03  d E =-.918869E+03
  10 F= -.91886427E+03 E0= -.91886427E+03  d E =-.918864E+03
  11 F= -.91893067E+03 E0= -.91893067E+03  d E =-.918931E+03
  12 F= -.91892754E+03 E0= -.91892754E+03  d E =-.918928E+03
  13 F= -.91895388E+03 E0= -.91895388E+03  d E =-.918954E+03
  14 F= -.91895149E+03 E0= -.91895149E+03  d E =-.918951E+03
  15 F= -.91896568E+03 E0= -.91896568E+03  d E =-.918966E+03
  16 F= -.91896739E+03 E0= -.91896739E+03  d E =-.918967E+03
  17 F= -.91897629E+03 E0= -.91897629E+03  d E =-.918976E+03
  18 F= -.91897531E+03 E0= -.91897531E+03  d E =-.918975E+03
  19 F= -.91898212E+03 E0= -.91898212E+03  d E =-.918982E+03
  20 F= -.91898059E+03 E0= -.91898059E+03  d E =-.918981E+03
  21 F= -.91898469E+03 E0= -.91898469E+03  d E =-.918985E+03
  22 F= -.91898337E+03 E0= -.91898337E+03  d E =-.918983E+03
  23 F= -.91898586E+03 E0= -.91898586E+03  d E =-.918986E+03
   1 F= -.91898539E+03 E0= -.91898539E+03  d E =-.244471E-11

       N       E                     dE             d eps       ncg     rms          rms(c)
...
DAV:   5    -0.918987519379E+03   -0.72400E-03   -0.28356E-02   440   0.435E-01    0.453E-01
DAV:   6    -0.918986101559E+03    0.14178E-02   -0.11288E-02   440   0.286E-01    0.205E-01
DAV:   7    -0.918985736169E+03    0.36539E-03   -0.26924E-03   448   0.131E-01    0.143E-01
DAV:   8    -0.918985385193E+03    0.35098E-03   -0.14148E-03   440   0.185E-01    0.102E-01
DAV:   9    -0.918985415442E+03   -0.30249E-04   -0.35620E-03   440   0.176E-01    0.929E-02
DAV:  10    -0.918985386709E+03    0.28734E-04   -0.55949E-04   304   0.707E-02
   1 F= -.91898539E+03 E0= -.91898539E+03  d E =-.244471E-11

  free  energy   TOTEN  =      -918.98538671 eV
  energy  without entropy=     -918.98538671  energy(sigma->0) =     -918.98538671
```

With the other k-point the same atoms gave this.

```
   1 F= -.91897389E+03 E0= -.91897389E+03  d E =-.322022E-15
```

Among the native defects, the two relaxed states gave these values.

| State | E_defect − E_perfect (eV) | Far atoms' constant (V) | E_corr (eV) | E_f against the pure elements, at E_F = 0 (eV) |
|---|---|---|---|---|
| O-on-S antisite at 0 | 0.231 | 0.000 | 0.000 | −1.97 |
| S-on-O antisite at 0 | 0.325 | 0.000 | 0.000 | 2.53 |

The pair's cell lies −918.9854 − (−920.6394) = 1.654 eV from the perfect one, and its largest force ended at 0.056 eV/Å. The relaxation and the second sampling of k took 15 min of wall time on 16 CPU cores. Far apart the two are cheapest at charges 0 and 0, where they cost (0.231) + (0.000) + (0.325) + (0.000) = 0.556 eV, counting each one's difference and its correction. Their binding energy is 0.556 − (1.654) = −1.10 ± 0.01 eV, where a positive value means that they attract. The error bar covers the k-points, the corrections and the three relaxations, and leaves out strain between images and the functional. An exchange adds and removes nothing, so the pair costs 1.65 eV under any conditions.

## The Mg vacancy with the S vacancy

The two sites are 2.73 Å apart in the perfect crystal. VASP printed this energy after each step of the relaxation, in eV, and then these last iterations.

```
   1 F= -.89954265E+03 E0= -.89954109E+03  d E =-.310341E-02
   1 F= -.90081038E+03 E0= -.90081038E+03  d E =-.900810E+03
   2 F= -.90084896E+03 E0= -.90084896E+03  d E =-.900849E+03
   3 F= -.90129583E+03 E0= -.90129583E+03  d E =-.901296E+03
   4 F= -.90147559E+03 E0= -.90147559E+03  d E =-.901476E+03
   5 F= -.90157697E+03 E0= -.90157697E+03  d E =-.901577E+03
   6 F= -.90149842E+03 E0= -.90149842E+03  d E =-.901498E+03
   7 F= -.90169242E+03 E0= -.90169242E+03  d E =-.901692E+03
   8 F= -.90165698E+03 E0= -.90165698E+03  d E =-.901657E+03
   9 F= -.90172305E+03 E0= -.90172305E+03  d E =-.901723E+03
  10 F= -.90170917E+03 E0= -.90170917E+03  d E =-.901709E+03
  11 F= -.90174000E+03 E0= -.90174000E+03  d E =-.901740E+03
  12 F= -.90173830E+03 E0= -.90173830E+03  d E =-.901738E+03
  13 F= -.90174826E+03 E0= -.90174826E+03  d E =-.901748E+03
  14 F= -.90174683E+03 E0= -.90174683E+03  d E =-.901747E+03
  15 F= -.90175216E+03 E0= -.90175216E+03  d E =-.901752E+03
  16 F= -.90175105E+03 E0= -.90175105E+03  d E =-.901751E+03
  17 F= -.90175397E+03 E0= -.90175397E+03  d E =-.901754E+03
  18 F= -.90175317E+03 E0= -.90175317E+03  d E =-.901753E+03
   1 F= -.90175465E+03 E0= -.90175465E+03  d E =-.543916E-22

       N       E                     dE             d eps       ncg     rms          rms(c)
DAV:   1    -0.901797081257E+03   -0.90180E+03   -0.18956E+00   416   0.396E+00    0.134E+00
DAV:   2    -0.901771848686E+03    0.25233E-01   -0.12666E-01   408   0.950E-01    0.698E-01
DAV:   3    -0.901754645233E+03    0.17203E-01   -0.35375E-02   440   0.657E-01    0.228E-01
DAV:   4    -0.901754937629E+03   -0.29240E-03   -0.25372E-02   440   0.403E-01    0.200E-01
DAV:   5    -0.901754731232E+03    0.20640E-03   -0.23337E-03   456   0.144E-01    0.139E-01
DAV:   6    -0.901754646560E+03    0.84672E-04   -0.12627E-03   416   0.942E-02
   1 F= -.90175465E+03 E0= -.90175465E+03  d E =-.543916E-22

  free  energy   TOTEN  =      -901.75464656 eV
  energy  without entropy=     -901.75464656  energy(sigma->0) =     -901.75464656
```

With the other k-point the same atoms gave this.

```
   1 F= -.90172977E+03 E0= -.90172977E+03  d E =-.257512E-11
```

Among the native defects, the two relaxed states gave these values.

| State | E_defect − E_perfect (eV) | Far atoms' constant (V) | E_corr (eV) | E_f against the pure elements, at E_F = 0 (eV) |
|---|---|---|---|---|
| Mg vacancy at −2 | 17.228 | 0.030 | 0.810 | 8.28 |
| S vacancy at +2 | 0.874 | 0.281 | 0.189 | −1.09 |

The pair's cell lies −901.7546 − (−920.6394) = 18.885 eV from the perfect one, and its largest force ended at 0.029 eV/Å. The relaxation and the second sampling of k took 19 min of wall time on 16 CPU cores. Far apart the two are cheapest at charges −2 and +2, where they cost (17.228) + (0.810) + (0.874) + (0.189) = 19.101 eV, counting each one's difference and its correction. Two such point charges attract by 2.334 eV among their images and by 2.262 eV alone, so +0.072 eV is added to the pair's cell. Their binding energy is 19.101 − (18.957) = 0.14 ± 0.52 eV, where a positive value means that they attract. The error bar covers the k-points, the corrections and the three relaxations, and leaves out strain between images and the functional. With the removed atoms returned to their reservoirs, the pair costs 3.16 eV when O-rich and 3.16 eV when O-poor.

At the undoped crystal's Fermi level at 600 K a lone defect can take another charge. In their lowest charges there, the two cost 2.58 eV when O-rich and 2.38 eV when O-poor, so against those the neutral pair is bound by −0.58 and −0.77 eV. A charged pair wasn't tried, and could bind more.

## The Mg-on-Sb antisite with the Sb-on-Mg antisite

The two sites are 3.37 Å apart in the perfect crystal. VASP printed this energy after each step of the relaxation, in eV, and then these last iterations.

```
   1 F= -.91608340E+03 E0= -.91608340E+03  d E =-.231872E-12
   1 F= -.91750274E+03 E0= -.91750274E+03  d E =-.917503E+03
   2 F= -.91756517E+03 E0= -.91756517E+03  d E =-.917565E+03
   3 F= -.91784822E+03 E0= -.91784822E+03  d E =-.917848E+03
   4 F= -.91782037E+03 E0= -.91782037E+03  d E =-.917820E+03
   5 F= -.91797549E+03 E0= -.91797549E+03  d E =-.917975E+03
   6 F= -.91810507E+03 E0= -.91810507E+03  d E =-.918105E+03
   7 F= -.91826082E+03 E0= -.91826082E+03  d E =-.918261E+03
   8 F= -.91827315E+03 E0= -.91827315E+03  d E =-.918273E+03
   9 F= -.91836400E+03 E0= -.91836400E+03  d E =-.918364E+03
  10 F= -.91840826E+03 E0= -.91840826E+03  d E =-.918408E+03
  11 F= -.91844531E+03 E0= -.91844531E+03  d E =-.918445E+03
  12 F= -.91847497E+03 E0= -.91847497E+03  d E =-.918475E+03
  13 F= -.91846515E+03 E0= -.91846515E+03  d E =-.918465E+03
  14 F= -.91849363E+03 E0= -.91849363E+03  d E =-.918494E+03
  15 F= -.91848964E+03 E0= -.91848964E+03  d E =-.918490E+03
  16 F= -.91850172E+03 E0= -.91850172E+03  d E =-.918502E+03
  17 F= -.91850045E+03 E0= -.91850045E+03  d E =-.918500E+03
  18 F= -.91850382E+03 E0= -.91850382E+03  d E =-.918504E+03
   1 F= -.91850361E+03 E0= -.91850361E+03  d E =-.106921E-21

       N       E                     dE             d eps       ncg     rms          rms(c)
...
DAV:   2    -0.918545456861E+03    0.72876E-01   -0.32620E-01   420   0.149E+00    0.122E+00
DAV:   3    -0.918503568306E+03    0.41889E-01   -0.11027E-01   472   0.983E-01    0.391E-01
DAV:   4    -0.918504528799E+03   -0.96049E-03   -0.65471E-02   496   0.645E-01    0.416E-01
DAV:   5    -0.918504276332E+03    0.25247E-03   -0.46888E-03   496   0.184E-01    0.335E-01
DAV:   6    -0.918503709785E+03    0.56655E-03   -0.36837E-03   440   0.172E-01    0.182E-01
DAV:   7    -0.918503606064E+03    0.10372E-03   -0.68825E-04   312   0.691E-02
   1 F= -.91850361E+03 E0= -.91850361E+03  d E =-.106921E-21

  free  energy   TOTEN  =      -918.50360606 eV
  energy  without entropy=     -918.50360606  energy(sigma->0) =     -918.50360606
```

With the other k-point the same atoms gave this.

```
   1 F= -.91848716E+03 E0= -.91848716E+03  d E =-.760710E-27
```

Among the native defects, the two relaxed states gave these values.

| State | E_defect − E_perfect (eV) | Far atoms' constant (V) | E_corr (eV) | E_f against the pure elements, at E_F = 0 (eV) |
|---|---|---|---|---|
| Mg-on-Sb antisite at −1 | 24.467 | 0.152 | 0.340 | 0.43 |
| Sb-on-Mg antisite at +1 | −21.741 | −0.151 | 0.339 | 2.98 |

The pair's cell lies −918.5036 − (−920.6394) = 2.136 eV from the perfect one, and its largest force ended at 0.062 eV/Å. The relaxation and the second sampling of k took 20 min of wall time on 16 CPU cores. Far apart the two are cheapest at charges −1 and +1, where they cost (24.467) + (0.340) + (−21.741) + (0.339) = 3.405 eV, counting each one's difference and its correction. Two such point charges attract by 0.468 eV among their images and by 0.440 eV alone, so +0.028 eV is added to the pair's cell. Their binding energy is 3.405 − (2.164) = 1.24 ± 0.07 eV, where a positive value means that they attract. The error bar covers the k-points, the corrections and the three relaxations, and leaves out strain between images and the functional. An exchange adds and removes nothing, so the pair costs 2.16 eV under any conditions.

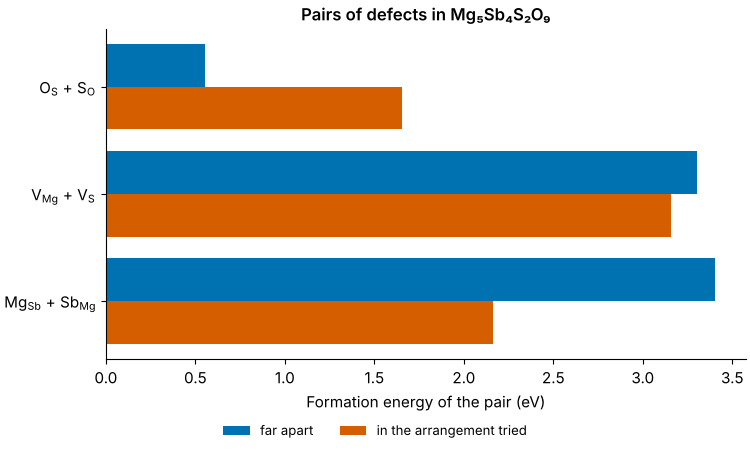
Each neutral pair's formation energy with its two defects far apart, and with the second on the nearest site of its kind to the first one's chosen site, which needn't be the closest pair in the crystal. The difference is their binding energy. A subscript is the site.

One arrangement of each pair was tried: the first defect on its chosen site, and the second on the nearest to that, which needn't be its own best. Another may bind more strongly.
